# The search for the structures of Zn5Fe5Co5Br24O3

The nominal charges in Zn5Fe5Co5Br24O3 are Zn +2, Fe +2, Co +2, Br -1 and O -2. A search relaxed 36965 starts, in cells of up to 42 atoms, and found 5264 distinct states, numbered from the lowest. These energies come from a learned interatomic potential, not from DFT, and are for static structures at zero pressure. They are in meV per atom above the lowest state. A structure is given by its space group, its conventional cell in Å and degrees, and one atom of each site, with its Wyckoff position and fractional coordinates. Wave vectors and meshes refer to the primitive cell that was calculated, which isn't always the one printed. An atom's neighbours are those within 1.2 times the distance of its nearest, with each distance scaled by the two atoms' covalent radii, and any within the sum of those radii.

## The course of the search

Of the states, 479 lie within 5 meV/atom of the lowest, 713 within 10, 1610 within 25, 3039 within 50 and 4439 within 100. After the first search, 3 more lineages each began from starts of their own, and then all were merged. Before the merger the first search ended at +8.5 meV/atom, and the others at +24.8, +12.3 and +0.1. No start reached the lowest state directly: it came from changing or reordering another, so a lower state may well exist. Within 50 meV/atom of it, starts reached 3004 states, 2232 of them only once and 191 twice. By the Chao1 estimate about 12968 more in that range were missed.

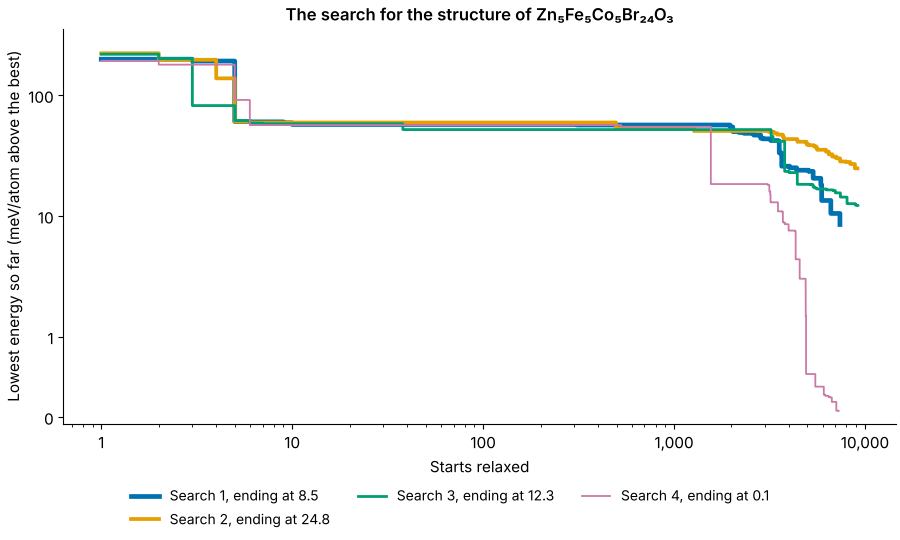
The lowest energy against the number of starts in 4 independent searches, which ended at 8.5, 24.8, 12.3 and 0.1 meV/atom above the lowest state. The first search's last step came from reordering its atoms. They were then merged, and 3,960 more starts, not shown, lowered it by 0.1 meV/atom. The energy axis is linear up to 1 meV/atom and logarithmic above.

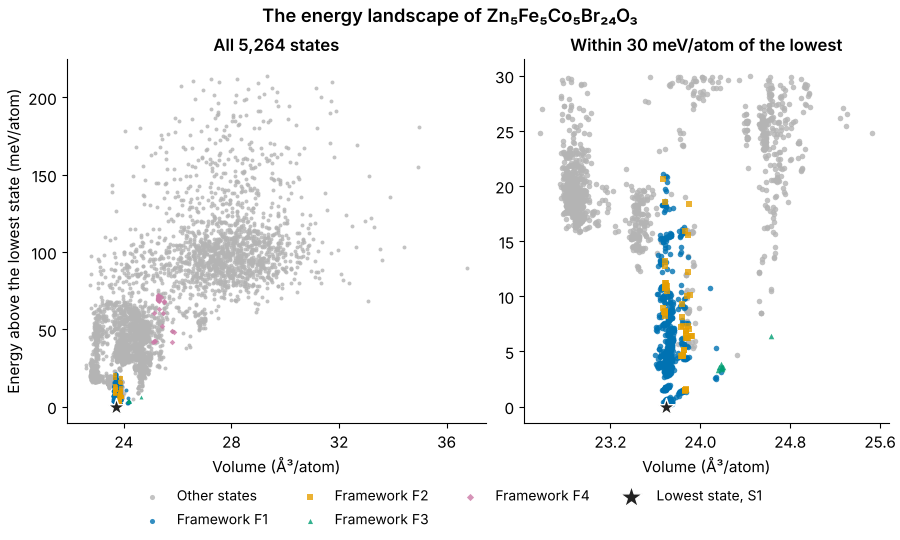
The energy and volume of the 5,264 states that the search relaxed fully, of which 1,828 lie within 30 meV/atom of the lowest. The lowest, S1, has space group P1 and 23.69 Å³/atom. Only the lower starts were followed to the end, so high states are under-counted. A framework's colour marks any state that loosely matches its geometry, in a cell of any size.

## The low-lying structures

S1, with 42 atoms in the cell that was calculated:
P1; a 6.453, b 6.456, c 27.630, α 86.6, β 89.0, γ 60.0
Zn 0.390 0.640 0.032
Zn 0.604 0.772 0.938
Zn 0.886 0.678 0.046
Zn 0.233 0.521 0.951
Zn 0.422 0.116 0.038
Fe 0.653 0.544 0.278
Fe 0.337 0.476 0.502
Fe 0.987 0.878 0.278
Fe 0.833 0.111 0.978
Fe 0.003 0.143 0.502
Co 0.683 0.745 0.725
Co 0.015 0.079 0.725
Co 0.670 0.810 0.502
Co 0.320 0.210 0.278
Co 0.349 0.412 0.725
Br 0.018 0.729 0.778
Br 0.648 0.226 0.225
Br 0.324 0.526 0.331
Br 0.012 0.427 0.673
Br 0.336 0.825 0.449
Br 0.004 0.794 0.556
Br 0.002 0.250 0.057
Br 0.982 0.368 0.923
Br 0.352 0.065 0.778
Br 0.986 0.555 0.225
Br 0.655 0.864 0.331
Br 0.345 0.761 0.673
Br 0.667 0.156 0.449
Br 0.343 0.125 0.556
Br 0.299 0.575 0.110
Br 0.333 0.724 0.888
Br 0.687 0.397 0.778
Br 0.316 0.896 0.225
Br 0.994 0.195 0.331
Br 0.679 0.094 0.673
Br 0.997 0.495 0.449
Br 0.674 0.464 0.556
Br 0.661 0.927 0.110
Br 0.678 0.057 0.896
O 0.054 0.774 0.998
O 0.497 0.328 0.998
O 0.561 0.799 0.007
Zn has 4 Br/O at 1.92–2.58 Å; Fe has 5 or 6 Br/O at 1.97–2.83 Å; Co has 6 Br at 2.58–2.60 Å.
Volume 23.69 Å³/atom. Energy 0.0 meV/atom.
By those neighbours, the Zn polyhedra share corners and edges with one another and form sheets; the Fe polyhedra share edges with one another and form isolated groups and sheets; the Co polyhedra share edges with one another and form isolated groups and sheets. All the bonds between cations and anions together form sheets.

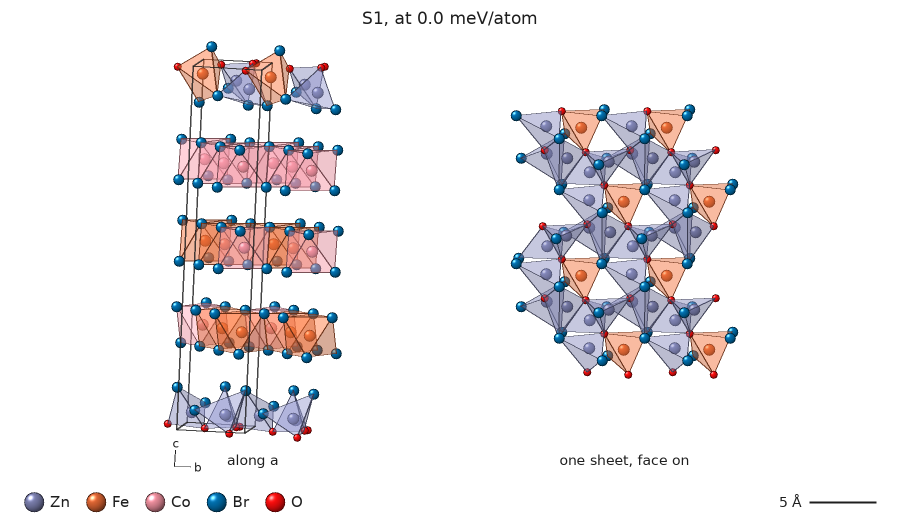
S1, at 0.0 meV/atom, seen along a (left) and as one sheet, face on (right), with its conventional cell outlined. Polyhedra are drawn round Zn, Fe and Co.

S2, with 42 atoms in the cell that was calculated:
P1; a 6.453, b 6.457, c 27.623, α 92.3, β 91.1, γ 120.0
Zn 0.966 0.359 0.031
Zn 0.620 0.227 0.937
Zn 0.434 0.321 0.045
Zn 0.242 0.478 0.950
Zn 0.458 0.883 0.038
Fe 0.805 0.460 0.278
Fe 0.138 0.126 0.278
Fe 0.051 0.888 0.978
Fe 0.473 0.794 0.278
Fe 0.854 0.857 0.502
Co 0.568 0.254 0.724
Co 0.187 0.524 0.502
Co 0.901 0.920 0.725
Co 0.521 0.190 0.502
Co 0.235 0.587 0.724
Br 0.249 0.270 0.777
Br 0.126 0.778 0.224
Br 0.151 0.476 0.332
Br 0.556 0.572 0.672
Br 0.842 0.178 0.449
Br 0.202 0.208 0.555
Br 0.744 0.748 0.057
Br 0.646 0.631 0.923
Br 0.579 0.934 0.777
Br 0.461 0.446 0.224
Br 0.485 0.143 0.332
Br 0.890 0.238 0.673
Br 0.178 0.842 0.449
Br 0.530 0.872 0.555
Br 0.121 0.424 0.110
Br 0.939 0.276 0.887
Br 0.913 0.602 0.777
Br 0.793 0.110 0.224
Br 0.818 0.809 0.332
Br 0.223 0.905 0.673
Br 0.506 0.506 0.449
Br 0.866 0.536 0.555
Br 0.406 0.071 0.110
Br 0.260 0.943 0.896
O 0.168 0.225 0.997
O 0.171 0.671 0.997
O 0.636 0.199 0.006
Zn has 4 Br/O at 1.92–2.58 Å; Fe has 5 or 6 Br/O at 1.97–2.84 Å; Co has 6 Br at 2.58–2.60 Å.
Volume 23.69 Å³/atom. Energy 0.0 meV/atom.
By those neighbours, the Zn polyhedra share corners and edges with one another and form sheets; the Fe polyhedra share edges with one another and form isolated groups and sheets; the Co polyhedra share edges with one another and form sheets. All the bonds between cations and anions together form sheets.

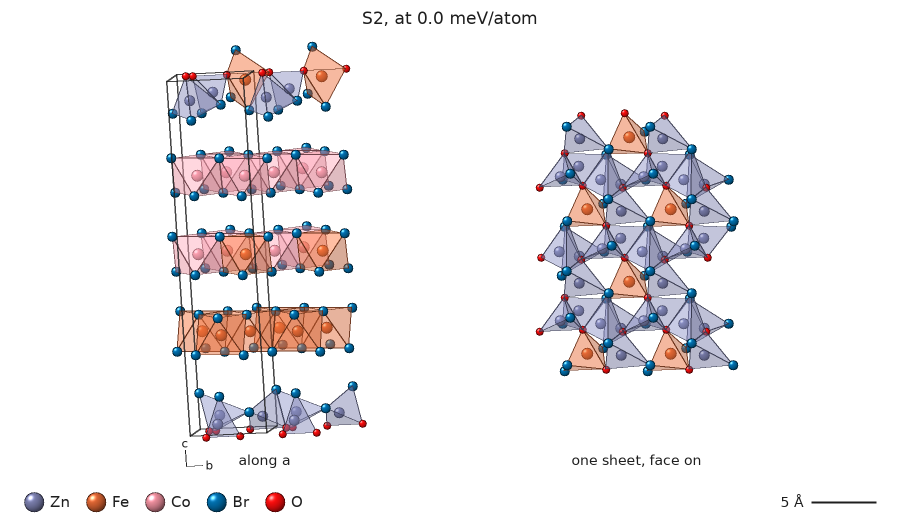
S2, at 0.0 meV/atom, seen along a (left) and as one sheet, face on (right), with its conventional cell outlined. Polyhedra are drawn round Zn, Fe and Co.

S3, with 42 atoms in the cell that was calculated:
P1; a 6.453, b 6.456, c 27.645, α 85.6, β 88.9, γ 60.0
Zn 0.198 0.578 0.969
Zn 0.883 0.647 0.063
Zn 0.659 0.625 0.954
Zn 0.501 0.404 0.050
Zn 0.688 0.058 0.962
Fe 0.620 0.976 0.723
Fe 0.930 0.394 0.498
Fe 0.301 0.013 0.023
Fe 0.286 0.643 0.723
Fe 0.596 0.061 0.498
Co 0.902 0.483 0.275
Co 0.953 0.309 0.722
Co 0.235 0.817 0.275
Co 0.263 0.728 0.498
Co 0.568 0.150 0.275
Br 0.564 0.503 0.223
Br 0.958 0.959 0.776
Br 0.947 0.660 0.669
Br 0.574 0.797 0.327
Br 0.599 0.707 0.551
Br 0.927 0.748 0.445
Br 0.968 0.204 0.944
Br 0.914 0.233 0.077
Br 0.895 0.838 0.223
Br 0.288 0.289 0.775
Br 0.278 0.998 0.669
Br 0.907 0.130 0.328
Br 0.938 0.038 0.551
Br 0.257 0.078 0.445
Br 0.330 0.564 0.890
Br 0.219 0.566 0.113
Br 0.228 0.170 0.223
Br 0.629 0.618 0.776
Br 0.616 0.330 0.669
Br 0.241 0.464 0.327
Br 0.269 0.377 0.552
Br 0.588 0.417 0.445
Br 0.614 0.918 0.890
Br 0.538 0.904 0.104
O 0.411 0.689 0.003
O 0.414 0.242 0.003
O 0.876 0.720 0.994
Zn has 4 Br/O at 1.92–2.58 Å; Fe has 5 or 6 Br/O at 1.96–2.83 Å; Co has 6 Br at 2.58–2.60 Å.
Volume 23.68 Å³/atom. Energy 0.0 meV/atom.
By those neighbours, the Zn polyhedra share corners and edges with one another and form sheets; the Fe polyhedra share edges with one another and form isolated groups and sheets; the Co polyhedra share edges with one another and form isolated groups and sheets. All the bonds between cations and anions together form sheets.

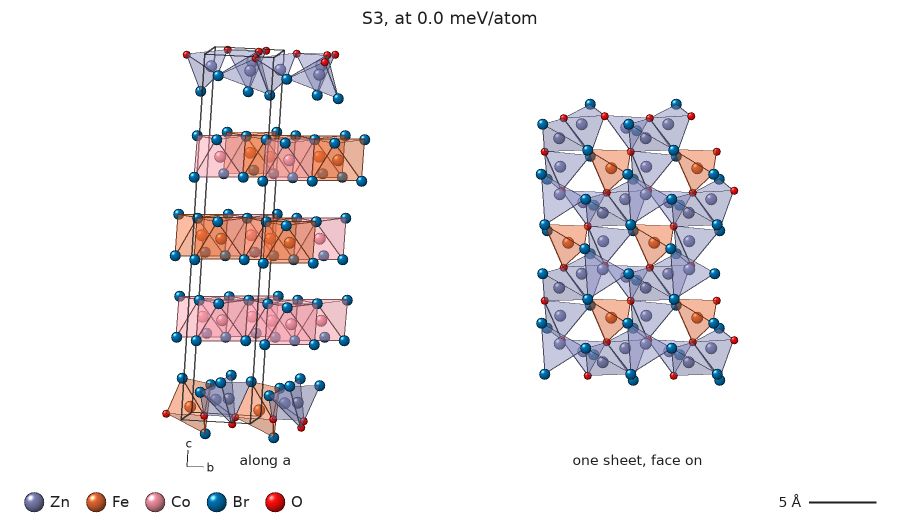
S3, at 0.0 meV/atom, seen along a (left) and as one sheet, face on (right), with its conventional cell outlined. Polyhedra are drawn round Zn, Fe and Co.

S4, with 42 atoms in the cell that was calculated:
P1; a 6.453, b 6.456, c 27.718, α 84.4, β 86.8, γ 60.0
Zn 0.741 0.412 0.031
Zn 0.525 0.345 0.937
Zn 0.246 0.365 0.045
Zn 0.896 0.588 0.950
Zn 0.709 0.932 0.038
Fe 0.463 0.029 0.278
Fe 0.453 0.605 0.502
Fe 0.296 0.979 0.977
Fe 0.796 0.362 0.277
Fe 0.787 0.938 0.502
Co 0.439 0.519 0.724
Co 0.130 0.695 0.278
Co 0.106 0.185 0.725
Co 0.120 0.271 0.502
Co 0.773 0.852 0.725
Br 0.105 0.499 0.777
Br 0.461 0.387 0.224
Br 0.127 0.343 0.331
Br 0.442 0.206 0.673
Br 0.453 0.292 0.449
Br 0.787 0.250 0.555
Br 0.129 0.785 0.056
Br 0.146 0.760 0.922
Br 0.771 0.163 0.777
Br 0.802 0.717 0.225
Br 0.459 0.674 0.331
Br 0.108 0.873 0.672
Br 0.122 0.962 0.449
Br 0.448 0.920 0.555
Br 0.831 0.425 0.110
Br 0.794 0.428 0.887
Br 0.436 0.832 0.777
Br 0.132 0.046 0.225
Br 0.796 0.005 0.331
Br 0.775 0.539 0.673
Br 0.792 0.623 0.449
Br 0.117 0.581 0.555
Br 0.470 0.071 0.109
Br 0.448 0.090 0.895
O 0.075 0.302 0.997
O 0.632 0.748 0.997
O 0.570 0.270 0.006
Zn has 4 Br/O at 1.92–2.58 Å; Fe has 5 or 6 Br/O at 1.97–2.84 Å; Co has 6 Br at 2.58–2.60 Å.
Volume 23.70 Å³/atom. Energy 0.0 meV/atom.
By those neighbours, the Zn polyhedra share corners and edges with one another and form sheets; the Fe polyhedra share edges with one another and form isolated groups and sheets; the Co polyhedra share edges with one another and form isolated groups and sheets. All the bonds between cations and anions together form sheets.

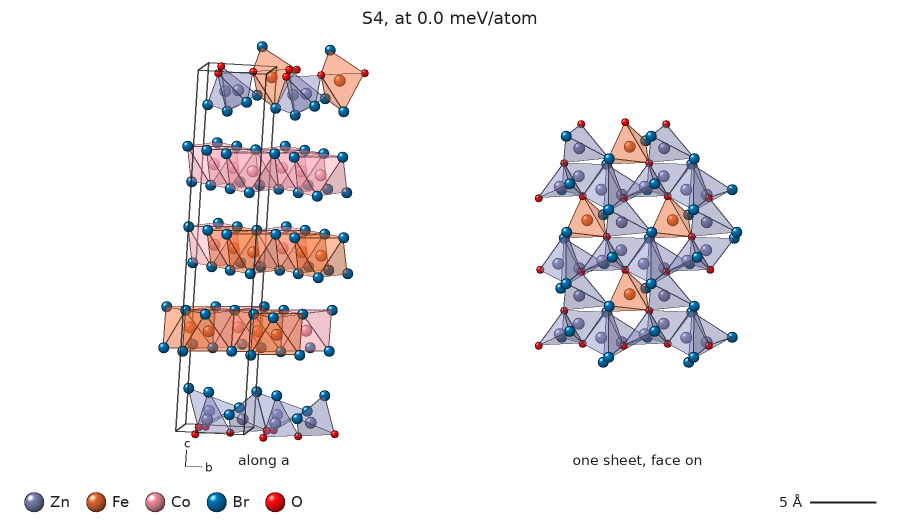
S4, at 0.0 meV/atom, seen along a (left) and as one sheet, face on (right), with its conventional cell outlined. Polyhedra are drawn round Zn, Fe and Co.

S5, with 42 atoms in the cell that was calculated:
P1; a 6.453, b 6.455, c 27.728, α 84.5, β 86.6, γ 60.0
Zn 0.337 0.733 0.032
Zn 0.123 0.664 0.938
Zn 0.842 0.685 0.047
Zn 0.494 0.907 0.951
Zn 0.306 0.253 0.039
Fe 0.077 0.662 0.278
Fe 0.394 0.575 0.502
Fe 0.743 0.328 0.278
Fe 0.894 0.298 0.978
Fe 0.727 0.909 0.502
Co 0.715 0.161 0.725
Co 0.381 0.828 0.726
Co 0.060 0.242 0.502
Co 0.410 0.996 0.278
Co 0.048 0.495 0.726
Br 0.712 0.809 0.778
Br 0.082 0.015 0.225
Br 0.407 0.644 0.331
Br 0.052 0.847 0.674
Br 0.394 0.262 0.449
Br 0.726 0.222 0.556
Br 0.726 0.106 0.057
Br 0.745 0.078 0.924
Br 0.043 0.142 0.778
Br 0.744 0.686 0.225
Br 0.076 0.305 0.331
Br 0.384 0.181 0.674
Br 0.064 0.932 0.449
Br 0.387 0.891 0.556
Br 0.430 0.744 0.111
Br 0.394 0.746 0.888
Br 0.378 0.474 0.778
Br 0.414 0.345 0.225
Br 0.737 0.975 0.332
Br 0.717 0.515 0.674
Br 0.733 0.593 0.449
Br 0.057 0.552 0.556
Br 0.067 0.392 0.111
Br 0.049 0.407 0.897
O 0.673 0.622 0.998
O 0.230 0.068 0.998
O 0.166 0.591 0.007
Zn has 4 Br/O at 1.92–2.58 Å; Fe has 5 or 6 Br/O at 1.96–2.84 Å; Co has 6 Br at 2.58–2.59 Å.
Volume 23.71 Å³/atom. Energy +0.1 meV/atom.
By those neighbours, the Zn polyhedra share corners and edges with one another and form sheets; the Fe polyhedra share edges with one another and form isolated groups and sheets; the Co polyhedra share edges with one another and form isolated groups and sheets. All the bonds between cations and anions together form sheets.

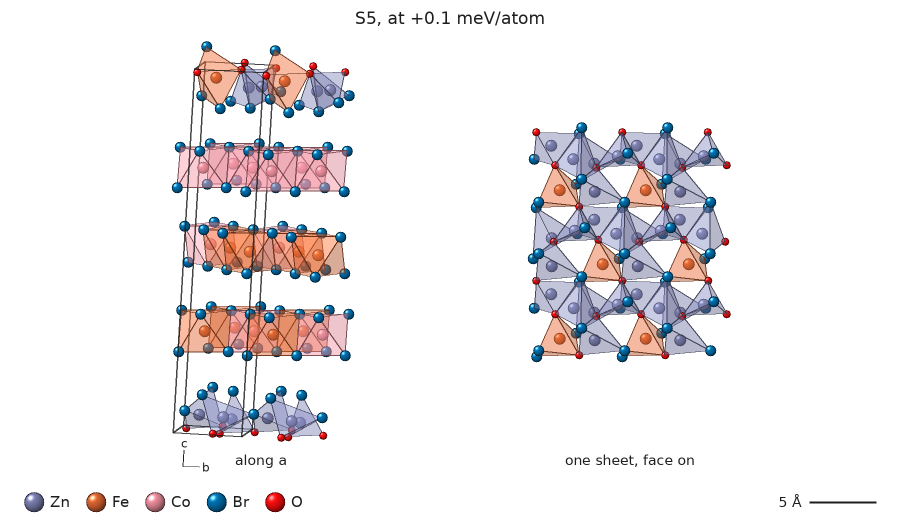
S5, at +0.1 meV/atom, seen along a (left) and as one sheet, face on (right), with its conventional cell outlined. Polyhedra are drawn round Zn, Fe and Co.

S6, with 42 atoms in the cell that was calculated:
P1; a 6.452, b 6.456, c 27.808, α 83.4, β 84.5, γ 60.0
Zn 0.129 0.266 0.968
Zn 0.783 0.335 0.062
Zn 0.595 0.313 0.954
Zn 0.406 0.091 0.049
Zn 0.622 0.746 0.961
Fe 0.960 0.337 0.722
Fe 0.344 0.424 0.497
Fe 0.292 0.671 0.722
Fe 0.215 0.700 0.022
Fe 0.010 0.091 0.497
Co 0.728 0.842 0.275
Co 0.061 0.176 0.274
Co 0.677 0.757 0.497
Co 0.627 0.003 0.722
Co 0.394 0.509 0.275
Br 0.408 0.195 0.222
Br 0.283 0.983 0.775
Br 0.308 0.355 0.669
Br 0.716 0.156 0.327
Br 0.996 0.406 0.551
Br 0.019 0.778 0.444
Br 0.908 0.892 0.943
Br 0.810 0.921 0.077
Br 0.072 0.862 0.222
Br 0.616 0.313 0.775
Br 0.638 0.694 0.669
Br 0.382 0.823 0.327
Br 0.665 0.067 0.551
Br 0.689 0.447 0.444
Br 0.287 0.253 0.890
Br 0.103 0.254 0.112
Br 0.739 0.531 0.222
Br 0.945 0.654 0.775
Br 0.969 0.025 0.668
Br 0.050 0.488 0.327
Br 0.335 0.737 0.551
Br 0.359 0.108 0.444
Br 0.572 0.606 0.889
Br 0.425 0.592 0.104
O 0.331 0.377 0.002
O 0.334 0.930 0.002
O 0.799 0.408 0.993
Zn has 4 Br/O at 1.92–2.58 Å; Fe has 5 or 6 Br/O at 1.96–2.83 Å; Co has 6 Br at 2.58–2.59 Å.
Volume 23.70 Å³/atom. Energy +0.1 meV/atom.
By those neighbours, the Zn polyhedra share corners and edges with one another and form sheets; the Fe polyhedra share edges with one another and form isolated groups and sheets; the Co polyhedra share edges with one another and form isolated groups and sheets. All the bonds between cations and anions together form sheets.

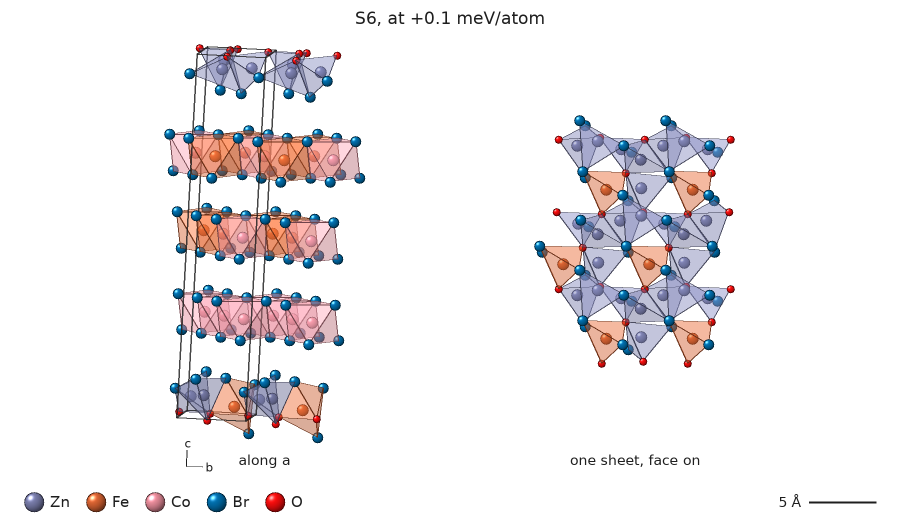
S6, at +0.1 meV/atom, seen along a (left) and as one sheet, face on (right), with its conventional cell outlined. Polyhedra are drawn round Zn, Fe and Co.

S7, with 42 atoms in the cell that was calculated:
P1; a 6.452, b 6.456, c 27.682, α 85.4, β 88.8, γ 60.0
Zn 0.972 0.257 0.968
Zn 0.657 0.324 0.062
Zn 0.433 0.305 0.954
Zn 0.276 0.082 0.049
Zn 0.462 0.737 0.962
Fe 0.727 0.335 0.722
Fe 0.033 0.424 0.498
Fe 0.060 0.668 0.722
Fe 0.075 0.691 0.022
Fe 0.700 0.090 0.498
Co 0.008 0.847 0.275
Co 0.342 0.180 0.275
Co 0.366 0.757 0.498
Co 0.394 0.001 0.722
Co 0.675 0.514 0.275
Br 0.338 0.867 0.223
Br 0.068 0.980 0.775
Br 0.057 0.353 0.669
Br 0.002 0.536 0.223
Br 0.703 0.736 0.551
Br 0.030 0.778 0.445
Br 0.742 0.885 0.943
Br 0.688 0.910 0.077
Br 0.669 0.201 0.223
Br 0.401 0.309 0.775
Br 0.388 0.692 0.669
Br 0.681 0.827 0.327
Br 0.042 0.066 0.551
Br 0.360 0.109 0.445
Br 0.104 0.247 0.890
Br 0.993 0.241 0.112
Br 0.348 0.493 0.327
Br 0.730 0.650 0.776
Br 0.718 0.023 0.669
Br 0.014 0.160 0.327
Br 0.372 0.405 0.551
Br 0.691 0.448 0.445
Br 0.389 0.600 0.890
Br 0.312 0.580 0.104
O 0.185 0.368 0.002
O 0.188 0.922 0.002
O 0.650 0.399 0.993
Zn has 4 Br/O at 1.92–2.58 Å; Fe has 5 or 6 Br/O at 1.97–2.83 Å; Co has 6 Br at 2.58–2.60 Å.
Volume 23.70 Å³/atom. Energy +0.1 meV/atom.
By those neighbours, the Zn polyhedra share corners and edges with one another and form sheets; the Fe polyhedra share edges with one another and form isolated groups and sheets; the Co polyhedra share edges with one another and form isolated groups and sheets. All the bonds between cations and anions together form sheets.

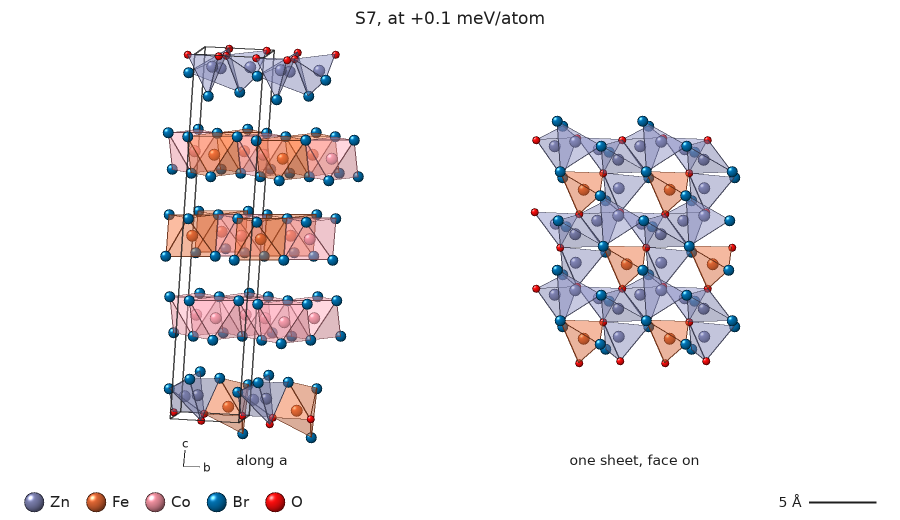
S7, at +0.1 meV/atom, seen along a (left) and as one sheet, face on (right), with its conventional cell outlined. Polyhedra are drawn round Zn, Fe and Co.

S8, with 42 atoms in the cell that was calculated:
P1; a 6.452, b 6.456, c 27.777, α 90.2, β 95.5, γ 120.0
Zn 0.101 0.861 0.032
Zn 0.724 0.729 0.938
Zn 0.572 0.823 0.047
Zn 0.351 0.980 0.951
Zn 0.596 0.385 0.038
Fe 0.020 0.955 0.278
Fe 0.478 0.021 0.502
Fe 0.353 0.622 0.278
Fe 0.169 0.390 0.978
Fe 0.145 0.354 0.502
Co 0.602 0.755 0.725
Co 0.935 0.421 0.726
Co 0.812 0.688 0.502
Co 0.688 0.289 0.278
Co 0.268 0.088 0.726
Br 0.299 0.770 0.778
Br 0.326 0.273 0.225
Br 0.386 0.973 0.331
Br 0.573 0.073 0.673
Br 0.782 0.342 0.449
Br 0.841 0.034 0.556
Br 0.888 0.251 0.057
Br 0.745 0.133 0.923
Br 0.630 0.435 0.778
Br 0.659 0.944 0.225
Br 0.717 0.635 0.331
Br 0.906 0.739 0.674
Br 0.511 0.373 0.556
Br 0.171 0.703 0.556
Br 0.285 0.925 0.110
Br 0.027 0.778 0.888
Br 0.963 0.103 0.778
Br 0.988 0.603 0.225
Br 0.047 0.304 0.331
Br 0.239 0.406 0.674
Br 0.451 0.672 0.449
Br 0.112 0.003 0.449
Br 0.570 0.573 0.110
Br 0.351 0.444 0.896
O 0.292 0.727 0.998
O 0.295 0.173 0.998
O 0.763 0.702 0.007
Zn has 4 Br/O at 1.92–2.58 Å; Fe has 5 or 6 Br/O at 1.96–2.83 Å; Co has 6 Br at 2.58–2.60 Å.
Volume 23.71 Å³/atom. Energy +0.1 meV/atom.
By those neighbours, the Zn polyhedra share corners and edges with one another and form sheets; the Fe polyhedra share edges with one another and form isolated groups and sheets; the Co polyhedra share edges with one another and form isolated groups and sheets. All the bonds between cations and anions together form sheets.

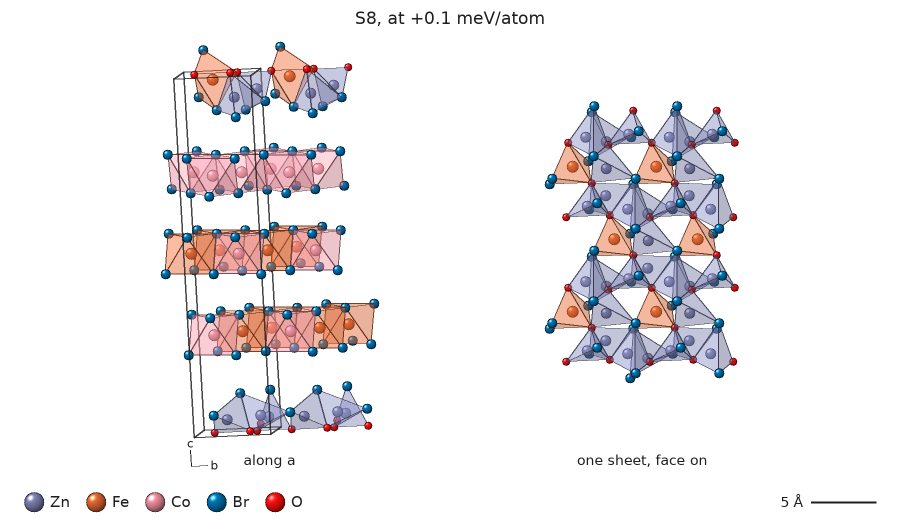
S8, at +0.1 meV/atom, seen along a (left) and as one sheet, face on (right), with its conventional cell outlined. Polyhedra are drawn round Zn, Fe and Co.

S9, with 42 atoms in the cell that was calculated:
P1; a 6.452, b 6.456, c 27.667, α 85.6, β 88.8, γ 60.0
Zn 0.118 0.574 0.969
Zn 0.802 0.643 0.063
Zn 0.579 0.622 0.954
Zn 0.420 0.401 0.050
Zn 0.609 0.054 0.963
Fe 0.542 0.974 0.722
Fe 0.515 0.062 0.498
Fe 0.875 0.307 0.722
Fe 0.221 0.009 0.023
Fe 0.182 0.729 0.498
Co 0.486 0.149 0.276
Co 0.819 0.482 0.276
Co 0.849 0.396 0.498
Co 0.208 0.641 0.723
Co 0.152 0.816 0.275
Br 0.146 0.168 0.223
Br 0.883 0.952 0.776
Br 0.533 0.331 0.669
Br 0.158 0.462 0.327
Br 0.185 0.375 0.552
Br 0.513 0.416 0.445
Br 0.888 0.201 0.944
Br 0.833 0.229 0.078
Br 0.482 0.501 0.223
Br 0.213 0.290 0.775
Br 0.872 0.662 0.669
Br 0.491 0.795 0.327
Br 0.524 0.706 0.552
Br 0.843 0.746 0.445
Br 0.251 0.562 0.891
Br 0.137 0.562 0.113
Br 0.813 0.836 0.223
Br 0.545 0.620 0.775
Br 0.203 0.991 0.669
Br 0.825 0.128 0.328
Br 0.854 0.045 0.552
Br 0.174 0.085 0.445
Br 0.535 0.915 0.890
Br 0.457 0.900 0.105
O 0.330 0.686 0.003
O 0.334 0.239 0.003
O 0.795 0.716 0.994
Zn has 4 Br/O at 1.92–2.58 Å; Fe has 5 or 6 Br/O at 1.96–2.83 Å; Co has 6 Br at 2.58–2.60 Å.
Volume 23.69 Å³/atom. Energy +0.1 meV/atom.
By those neighbours, the Zn polyhedra share corners and edges with one another and form sheets; the Fe polyhedra share edges with one another and form isolated groups and sheets; the Co polyhedra share edges with one another and form isolated groups and sheets. All the bonds between cations and anions together form sheets.

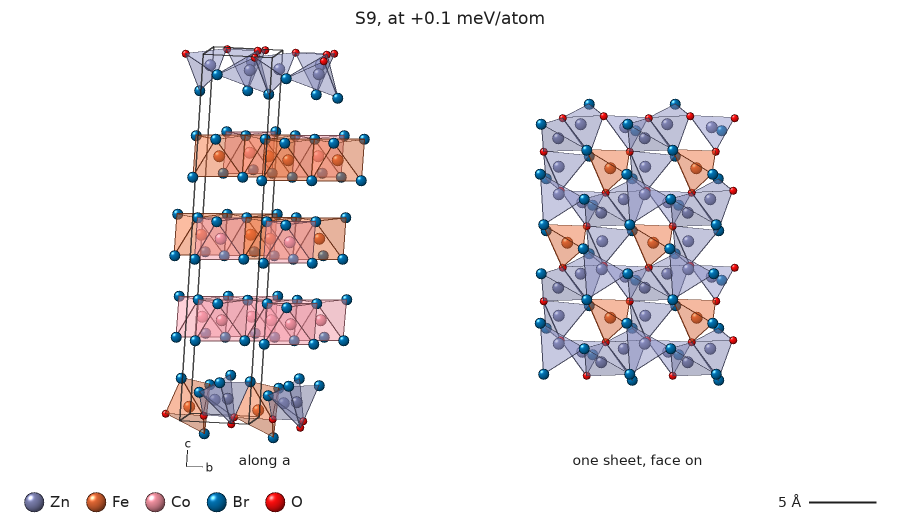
S9, at +0.1 meV/atom, seen along a (left) and as one sheet, face on (right), with its conventional cell outlined. Polyhedra are drawn round Zn, Fe and Co.

S10, with 42 atoms in the cell that was calculated:
P1; a 6.453, b 6.456, c 27.780, α 90.2, β 95.5, γ 120.0
Zn 0.102 0.861 0.032
Zn 0.725 0.729 0.938
Zn 0.573 0.823 0.046
Zn 0.351 0.980 0.951
Zn 0.596 0.385 0.038
Fe 0.017 0.957 0.278
Fe 0.475 0.024 0.502
Fe 0.349 0.623 0.278
Fe 0.170 0.390 0.978
Fe 0.142 0.358 0.502
Co 0.601 0.753 0.726
Co 0.934 0.419 0.726
Co 0.809 0.691 0.502
Co 0.684 0.291 0.278
Co 0.268 0.086 0.726
Br 0.299 0.769 0.778
Br 0.323 0.275 0.225
Br 0.383 0.975 0.331
Br 0.572 0.071 0.673
Br 0.110 0.676 0.449
Br 0.508 0.706 0.555
Br 0.888 0.251 0.057
Br 0.746 0.133 0.923
Br 0.629 0.433 0.778
Br 0.655 0.946 0.225
Br 0.713 0.636 0.331
Br 0.906 0.738 0.674
Br 0.449 0.345 0.449
Br 0.838 0.376 0.555
Br 0.285 0.926 0.110
Br 0.027 0.777 0.888
Br 0.963 0.102 0.778
Br 0.984 0.604 0.225
Br 0.043 0.306 0.331
Br 0.239 0.404 0.674
Br 0.779 0.006 0.449
Br 0.169 0.037 0.555
Br 0.569 0.573 0.110
Br 0.352 0.444 0.896
O 0.292 0.727 0.998
O 0.295 0.173 0.998
O 0.763 0.702 0.007
Zn has 4 Br/O at 1.92–2.58 Å; Fe has 5 or 6 Br/O at 1.96–2.84 Å; Co has 6 Br at 2.58–2.60 Å.
Volume 23.72 Å³/atom. Energy +0.1 meV/atom.
By those neighbours, the Zn polyhedra share corners and edges with one another and form sheets; the Fe polyhedra share edges with one another and form isolated groups and sheets; the Co polyhedra share edges with one another and form isolated groups and sheets. All the bonds between cations and anions together form sheets.

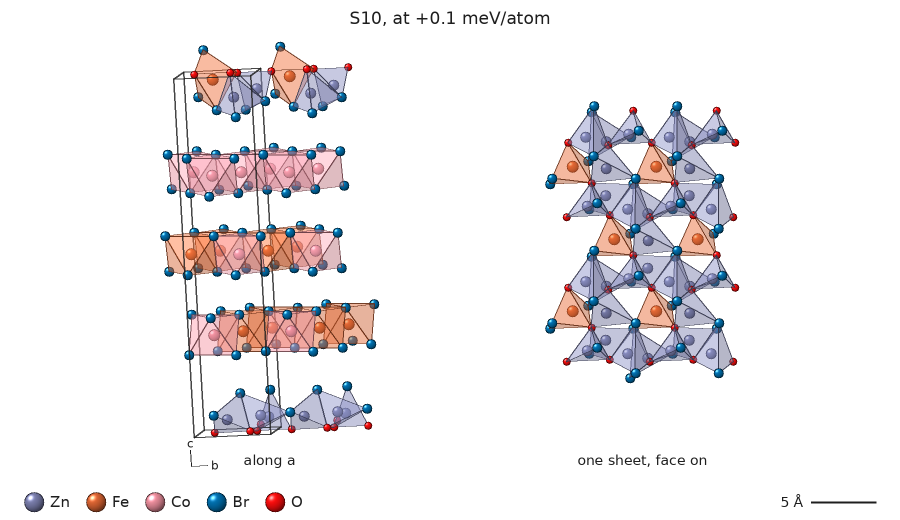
S10, at +0.1 meV/atom, seen along a (left) and as one sheet, face on (right), with its conventional cell outlined. Polyhedra are drawn round Zn, Fe and Co.

S11, with 42 atoms in the cell that was calculated:
P1; a 6.452, b 6.455, c 27.670, α 85.6, β 88.9, γ 60.0
Zn 0.198 0.576 0.969
Zn 0.883 0.646 0.063
Zn 0.660 0.624 0.955
Zn 0.501 0.403 0.050
Zn 0.688 0.057 0.962
Fe 0.618 0.973 0.722
Fe 0.928 0.393 0.498
Fe 0.951 0.306 0.722
Fe 0.301 0.011 0.023
Fe 0.595 0.060 0.498
Co 0.903 0.480 0.275
Co 0.236 0.814 0.275
Co 0.262 0.726 0.498
Co 0.284 0.640 0.722
Co 0.570 0.148 0.275
Br 0.566 0.500 0.223
Br 0.960 0.951 0.776
Br 0.948 0.661 0.669
Br 0.576 0.794 0.327
Br 0.598 0.706 0.551
Br 0.926 0.747 0.445
Br 0.968 0.203 0.944
Br 0.914 0.232 0.077
Br 0.897 0.835 0.223
Br 0.290 0.289 0.775
Br 0.279 0.990 0.669
Br 0.909 0.127 0.328
Br 0.937 0.036 0.551
Br 0.256 0.077 0.445
Br 0.328 0.564 0.890
Br 0.219 0.564 0.113
Br 0.230 0.167 0.223
Br 0.622 0.619 0.775
Br 0.609 0.330 0.669
Br 0.242 0.461 0.327
Br 0.267 0.376 0.551
Br 0.586 0.416 0.445
Br 0.613 0.917 0.890
Br 0.538 0.902 0.105
O 0.411 0.687 0.003
O 0.414 0.241 0.003
O 0.876 0.719 0.994
Zn has 4 Br/O at 1.92–2.58 Å; Fe has 5 or 6 Br/O at 1.96–2.84 Å; Co has 6 Br at 2.58–2.60 Å.
Volume 23.70 Å³/atom. Energy +0.1 meV/atom.
By those neighbours, the Zn polyhedra share corners and edges with one another and form sheets; the Fe polyhedra share edges with one another and form isolated groups and sheets; the Co polyhedra share edges with one another and form isolated groups and sheets. All the bonds between cations and anions together form sheets.

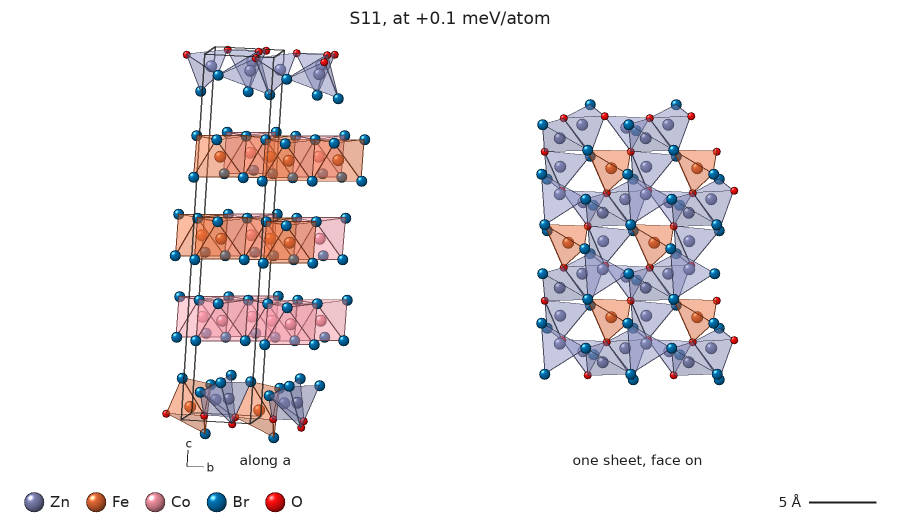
S11, at +0.1 meV/atom, seen along a (left) and as one sheet, face on (right), with its conventional cell outlined. Polyhedra are drawn round Zn, Fe and Co.

S12, with 42 atoms in the cell that was calculated:
P1; a 6.454, b 6.456, c 27.723, α 84.6, β 86.7, γ 60.0
Zn 0.339 0.735 0.032
Zn 0.124 0.665 0.938
Zn 0.844 0.688 0.046
Zn 0.494 0.909 0.951
Zn 0.306 0.254 0.039
Fe 0.075 0.667 0.279
Fe 0.741 0.333 0.279
Fe 0.895 0.300 0.978
Fe 0.408 0.001 0.279
Fe 0.727 0.912 0.503
Co 0.714 0.162 0.725
Co 0.393 0.579 0.503
Co 0.380 0.828 0.726
Co 0.060 0.246 0.503
Co 0.047 0.495 0.725
Br 0.712 0.809 0.778
Br 0.077 0.020 0.225
Br 0.405 0.646 0.333
Br 0.051 0.847 0.673
Br 0.394 0.269 0.450
Br 0.724 0.229 0.555
Br 0.726 0.108 0.057
Br 0.746 0.079 0.924
Br 0.043 0.142 0.778
Br 0.744 0.688 0.225
Br 0.071 0.313 0.333
Br 0.383 0.181 0.673
Br 0.066 0.932 0.450
Br 0.387 0.893 0.555
Br 0.427 0.749 0.111
Br 0.395 0.747 0.888
Br 0.378 0.474 0.778
Br 0.412 0.353 0.225
Br 0.738 0.980 0.333
Br 0.717 0.515 0.673
Br 0.730 0.596 0.450
Br 0.060 0.556 0.555
Br 0.066 0.396 0.111
Br 0.049 0.408 0.897
O 0.674 0.624 0.998
O 0.230 0.070 0.998
O 0.168 0.592 0.007
Zn has 4 Br/O at 1.92–2.58 Å; Fe has 5 or 6 Br/O at 1.97–2.84 Å; Co has 6 Br at 2.58–2.59 Å.
Volume 23.71 Å³/atom. Energy +0.1 meV/atom.
By those neighbours, the Zn polyhedra share corners and edges with one another and form sheets; the Fe polyhedra share edges with one another and form isolated groups and sheets; the Co polyhedra share edges with one another and form sheets. All the bonds between cations and anions together form sheets.

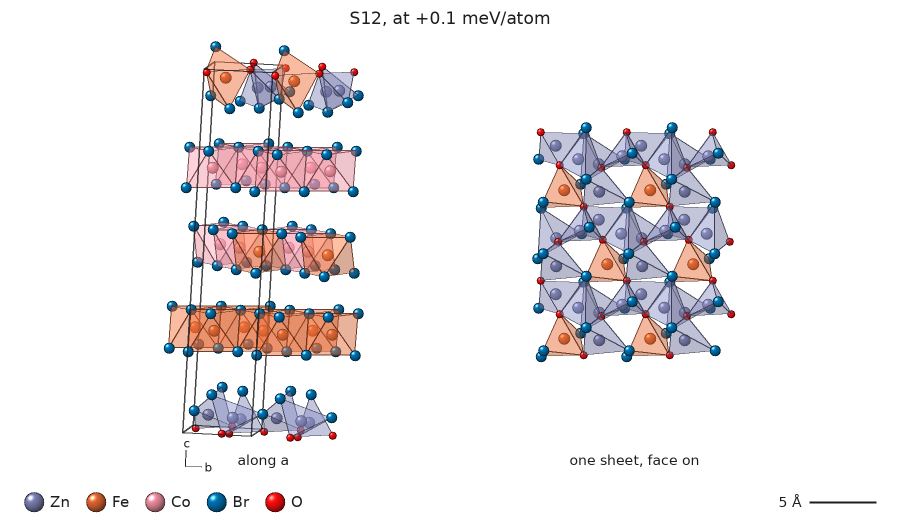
S12, at +0.1 meV/atom, seen along a (left) and as one sheet, face on (right), with its conventional cell outlined. Polyhedra are drawn round Zn, Fe and Co.

S13, with 42 atoms in the cell that was calculated:
P1; a 6.454, b 6.457, c 27.778, α 84.4, β 84.5, γ 60.0
Zn 0.756 0.140 0.032
Zn 0.002 0.271 0.938
Zn 0.246 0.177 0.046
Zn 0.628 0.019 0.951
Zn 0.787 0.616 0.039
Fe 0.941 0.040 0.279
Fe 0.274 0.374 0.279
Fe 0.218 0.610 0.978
Fe 0.607 0.706 0.279
Fe 0.214 0.645 0.503
Co 0.148 0.250 0.726
Co 0.547 0.978 0.503
Co 0.481 0.583 0.726
Co 0.880 0.312 0.503
Co 0.815 0.917 0.726
Br 0.466 0.234 0.778
Br 0.956 0.722 0.225
Br 0.593 0.025 0.332
Br 0.496 0.931 0.674
Br 0.564 0.324 0.450
Br 0.199 0.294 0.555
Br 0.361 0.750 0.057
Br 0.385 0.867 0.924
Br 0.800 0.570 0.778
Br 0.289 0.054 0.225
Br 0.926 0.358 0.332
Br 0.829 0.265 0.674
Br 0.892 0.660 0.450
Br 0.535 0.630 0.555
Br 0.643 0.075 0.111
Br 0.748 0.223 0.888
Br 0.135 0.901 0.778
Br 0.621 0.390 0.225
Br 0.260 0.691 0.333
Br 0.162 0.598 0.674
Br 0.228 0.996 0.450
Br 0.863 0.966 0.555
Br 0.004 0.428 0.110
Br 0.091 0.556 0.897
O 0.433 0.273 0.998
O 0.876 0.827 0.998
O 0.936 0.299 0.007
Zn has 4 Br/O at 1.92–2.58 Å; Fe has 5 or 6 Br/O at 1.97–2.84 Å; Co has 6 Br at 2.58–2.60 Å.
Volume 23.72 Å³/atom. Energy +0.1 meV/atom.
By those neighbours, the Zn polyhedra share corners and edges with one another and form sheets; the Fe polyhedra share edges with one another and form isolated groups and sheets; the Co polyhedra share edges with one another and form sheets. All the bonds between cations and anions together form sheets.

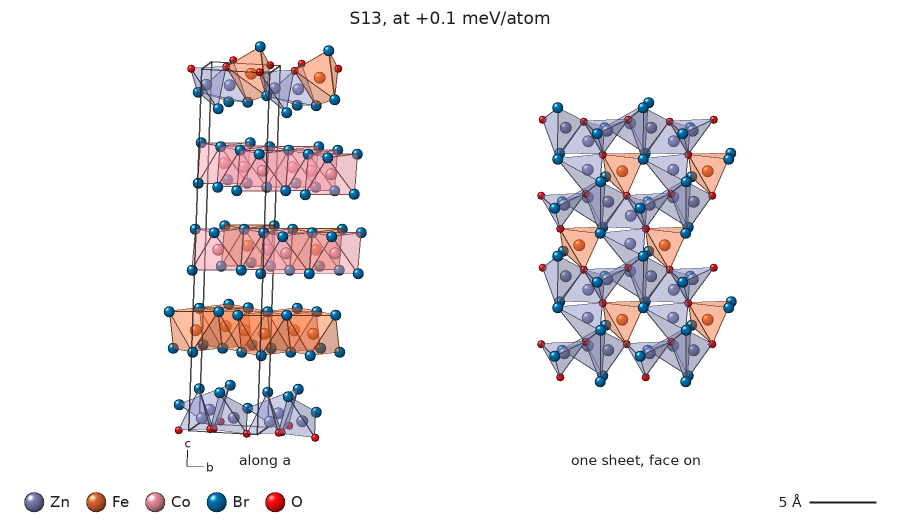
S13, at +0.1 meV/atom, seen along a (left) and as one sheet, face on (right), with its conventional cell outlined. Polyhedra are drawn round Zn, Fe and Co.

S14, with 42 atoms in the cell that was calculated:
P1; a 6.452, b 6.456, c 27.739, α 87.7, β 84.4, γ 60.0
Zn 0.266 0.677 0.968
Zn 0.549 0.577 0.061
Zn 0.810 0.635 0.953
Zn 0.935 0.824 0.049
Zn 0.778 0.199 0.961
Fe 0.262 0.693 0.722
Fe 0.928 0.360 0.721
Fe 0.690 0.685 0.497
Fe 0.144 0.224 0.021
Fe 0.357 0.351 0.497
Co 0.456 0.008 0.274
Co 0.024 0.018 0.497
Co 0.123 0.675 0.274
Co 0.595 0.027 0.721
Co 0.790 0.341 0.274
Br 0.811 0.673 0.222
Br 0.901 0.699 0.774
Br 0.950 0.024 0.668
Br 0.433 0.676 0.326
Br 0.331 0.690 0.550
Br 0.047 0.685 0.444
Br 0.504 0.059 0.943
Br 0.513 0.986 0.076
Br 0.481 0.337 0.222
Br 0.572 0.359 0.775
Br 0.619 0.693 0.668
Br 0.147 0.006 0.222
Br 0.000 0.351 0.550
Br 0.717 0.346 0.444
Br 0.160 0.716 0.889
Br 0.197 0.641 0.111
Br 0.100 0.344 0.326
Br 0.242 0.029 0.774
Br 0.288 0.355 0.668
Br 0.767 0.010 0.326
Br 0.670 0.020 0.550
Br 0.378 0.016 0.444
Br 0.876 0.363 0.889
Br 0.880 0.306 0.103
O 0.042 0.555 0.001
O 0.038 0.001 0.002
O 0.580 0.526 0.993
Zn has 4 Br/O at 1.92–2.58 Å; Fe has 5 or 6 Br/O at 1.97–2.83 Å; Co has 6 Br at 2.58–2.59 Å.
Volume 23.71 Å³/atom. Energy +0.1 meV/atom.
By those neighbours, the Zn polyhedra share corners and edges with one another and form sheets; the Fe polyhedra share edges with one another and form isolated groups and sheets; the Co polyhedra share edges with one another and form isolated groups and sheets. All the bonds between cations and anions together form sheets.

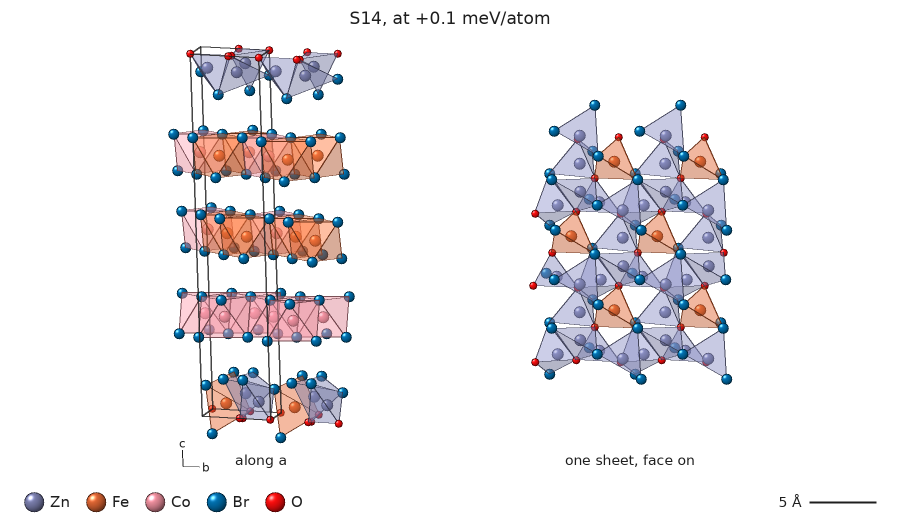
S14, at +0.1 meV/atom, seen along a (left) and as one sheet, face on (right), with its conventional cell outlined. Polyhedra are drawn round Zn, Fe and Co.

S15, with 42 atoms in the cell that was calculated:
P1; a 6.453, b 6.456, c 27.699, α 85.6, β 86.7, γ 60.0
Zn 0.841 0.344 0.967
Zn 0.155 0.214 0.061
Zn 0.378 0.306 0.953
Zn 0.538 0.465 0.048
Zn 0.351 0.868 0.960
Fe 0.119 0.510 0.497
Fe 0.759 0.448 0.721
Fe 0.785 0.177 0.497
Fe 0.737 0.874 0.021
Fe 0.425 0.115 0.721
Co 0.092 0.781 0.721
Co 0.138 0.240 0.273
Co 0.805 0.906 0.273
Co 0.472 0.573 0.273
Co 0.452 0.844 0.497
Br 0.475 0.255 0.221
Br 0.087 0.437 0.774
Br 0.098 0.127 0.667
Br 0.133 0.559 0.325
Br 0.446 0.160 0.550
Br 0.127 0.189 0.443
Br 0.072 0.733 0.942
Br 0.125 0.618 0.075
Br 0.145 0.919 0.221
Br 0.757 0.096 0.774
Br 0.767 0.796 0.667
Br 0.799 0.225 0.325
Br 0.116 0.829 0.550
Br 0.788 0.858 0.444
Br 0.714 0.408 0.888
Br 0.820 0.263 0.111
Br 0.811 0.588 0.221
Br 0.416 0.767 0.774
Br 0.429 0.465 0.667
Br 0.466 0.892 0.325
Br 0.777 0.499 0.550
Br 0.457 0.528 0.443
Br 0.429 0.054 0.889
Br 0.501 0.930 0.102
O 0.628 0.211 0.001
O 0.625 0.657 0.001
O 0.163 0.185 0.992
Zn has 4 Br/O at 1.92–2.58 Å; Fe has 5 or 6 Br/O at 1.97–2.84 Å; Co has 6 Br at 2.58–2.60 Å.
Volume 23.72 Å³/atom. Energy +0.1 meV/atom.
By those neighbours, the Zn polyhedra share corners and edges with one another and form sheets; the Fe polyhedra share edges with one another and form isolated groups and sheets; the Co polyhedra share edges with one another and form isolated groups and sheets. All the bonds between cations and anions together form sheets.

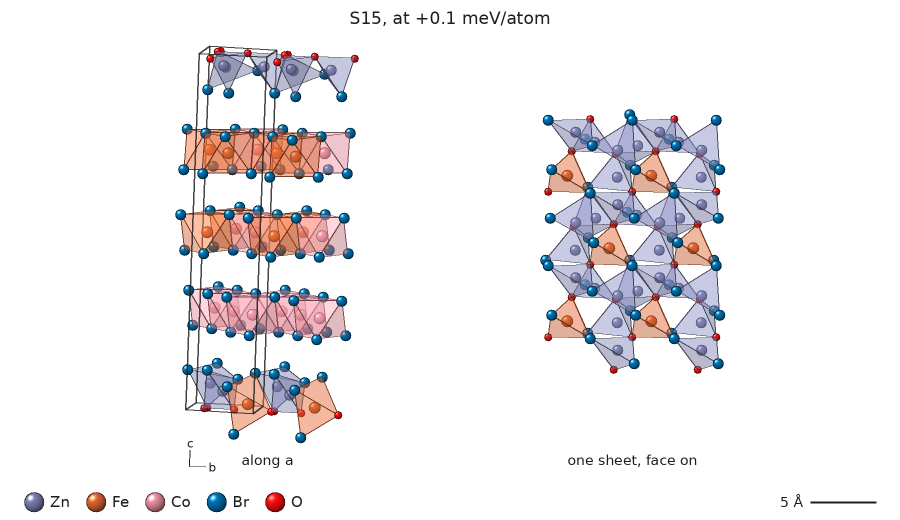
S15, at +0.1 meV/atom, seen along a (left) and as one sheet, face on (right), with its conventional cell outlined. Polyhedra are drawn round Zn, Fe and Co.

S16, with 42 atoms in the cell that was calculated:
P1; a 6.453, b 6.457, c 27.702, α 84.4, β 86.7, γ 60.0
Zn 0.761 0.876 0.031
Zn 0.545 0.809 0.938
Zn 0.266 0.827 0.046
Zn 0.917 0.051 0.950
Zn 0.730 0.396 0.038
Fe 0.497 0.148 0.278
Fe 0.164 0.815 0.278
Fe 0.317 0.442 0.978
Fe 0.830 0.482 0.278
Fe 0.471 0.973 0.724
Co 0.138 0.639 0.724
Co 0.486 0.062 0.502
Co 0.805 0.306 0.724
Co 0.153 0.729 0.502
Co 0.819 0.395 0.502
Br 0.805 0.614 0.777
Br 0.834 0.170 0.225
Br 0.495 0.461 0.332
Br 0.811 0.993 0.672
Br 0.489 0.749 0.450
Br 0.817 0.708 0.554
Br 0.150 0.248 0.057
Br 0.167 0.223 0.923
Br 0.467 0.289 0.777
Br 0.499 0.837 0.225
Br 0.161 0.127 0.332
Br 0.474 0.657 0.672
Br 0.155 0.416 0.450
Br 0.484 0.375 0.554
Br 0.855 0.886 0.110
Br 0.469 0.553 0.896
Br 0.133 0.953 0.777
Br 0.166 0.502 0.225
Br 0.828 0.794 0.332
Br 0.137 0.330 0.672
Br 0.822 0.083 0.450
Br 0.150 0.041 0.554
Br 0.493 0.532 0.110
Br 0.815 0.891 0.887
O 0.096 0.765 0.998
O 0.653 0.211 0.997
O 0.589 0.734 0.006
Zn has 4 Br/O at 1.92–2.58 Å; Fe has 5 or 6 Br/O at 1.97–2.83 Å; Co has 6 Br at 2.58–2.60 Å.
Volume 23.69 Å³/atom. Energy +0.1 meV/atom.
By those neighbours, the Zn polyhedra share corners and edges with one another and form sheets; the Fe polyhedra share edges with one another and form isolated groups and sheets; the Co polyhedra share edges with one another and form sheets. All the bonds between cations and anions together form sheets.

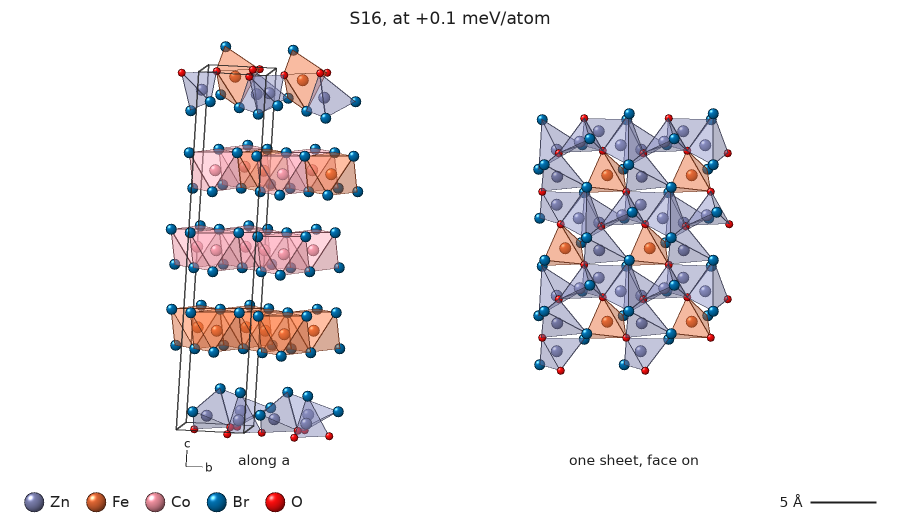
S16, at +0.1 meV/atom, seen along a (left) and as one sheet, face on (right), with its conventional cell outlined. Polyhedra are drawn round Zn, Fe and Co.

S17, with 42 atoms in the cell that was calculated:
P1; a 6.451, b 6.456, c 27.632, α 86.6, β 89.0, γ 60.0
Zn 0.395 0.637 0.032
Zn 0.609 0.768 0.939
Zn 0.892 0.675 0.047
Zn 0.237 0.518 0.951
Zn 0.426 0.113 0.039
Fe 0.657 0.540 0.279
Fe 0.990 0.873 0.278
Fe 0.018 0.081 0.725
Fe 0.838 0.108 0.978
Fe 0.003 0.144 0.502
Co 0.685 0.747 0.725
Co 0.337 0.478 0.502
Co 0.670 0.811 0.502
Co 0.323 0.206 0.279
Co 0.351 0.415 0.725
Br 0.021 0.729 0.778
Br 0.651 0.222 0.226
Br 0.327 0.521 0.332
Br 0.015 0.432 0.673
Br 0.336 0.823 0.450
Br 0.007 0.793 0.555
Br 0.006 0.247 0.057
Br 0.987 0.365 0.924
Br 0.357 0.067 0.778
Br 0.989 0.551 0.225
Br 0.658 0.860 0.332
Br 0.350 0.760 0.673
Br 0.664 0.160 0.450
Br 0.343 0.129 0.555
Br 0.301 0.572 0.111
Br 0.338 0.721 0.888
Br 0.687 0.402 0.778
Br 0.319 0.892 0.225
Br 0.997 0.191 0.332
Br 0.678 0.096 0.673
Br 0.000 0.496 0.450
Br 0.671 0.465 0.555
Br 0.664 0.925 0.111
Br 0.684 0.053 0.897
O 0.059 0.771 0.998
O 0.502 0.325 0.998
O 0.566 0.796 0.007
Zn has 4 Br/O at 1.92–2.58 Å; Fe has 5 or 6 Br/O at 1.96–2.83 Å; Co has 6 Br at 2.58–2.60 Å.
Volume 23.69 Å³/atom. Energy +0.1 meV/atom.
By those neighbours, the Zn polyhedra share corners and edges with one another and form sheets; the Fe polyhedra share edges with one another and form isolated groups and sheets; the Co polyhedra share edges with one another and form isolated groups and sheets. All the bonds between cations and anions together form sheets.

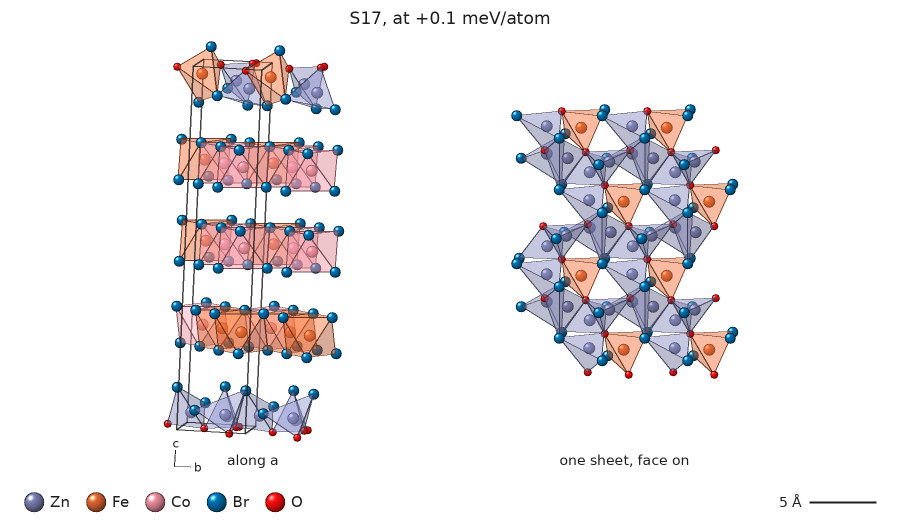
S17, at +0.1 meV/atom, seen along a (left) and as one sheet, face on (right), with its conventional cell outlined. Polyhedra are drawn round Zn, Fe and Co.

S18, with 42 atoms in the cell that was calculated:
P1; a 6.453, b 6.456, c 27.627, α 92.3, β 91.0, γ 120.0
Zn 0.970 0.361 0.032
Zn 0.625 0.230 0.939
Zn 0.436 0.323 0.047
Zn 0.248 0.480 0.951
Zn 0.464 0.885 0.039
Fe 0.186 0.523 0.503
Fe 0.136 0.125 0.278
Fe 0.520 0.190 0.503
Fe 0.057 0.890 0.979
Fe 0.853 0.857 0.503
Co 0.803 0.459 0.278
Co 0.572 0.254 0.726
Co 0.905 0.920 0.726
Co 0.470 0.793 0.278
Co 0.238 0.587 0.726
Br 0.252 0.270 0.778
Br 0.124 0.774 0.225
Br 0.148 0.476 0.331
Br 0.560 0.573 0.674
Br 0.841 0.175 0.449
Br 0.198 0.205 0.556
Br 0.750 0.751 0.057
Br 0.651 0.634 0.924
Br 0.583 0.934 0.778
Br 0.462 0.448 0.225
Br 0.484 0.140 0.331
Br 0.894 0.239 0.674
Br 0.175 0.841 0.449
Br 0.532 0.872 0.556
Br 0.131 0.425 0.111
Br 0.944 0.278 0.888
Br 0.916 0.603 0.778
Br 0.788 0.110 0.225
Br 0.812 0.804 0.331
Br 0.227 0.906 0.674
Br 0.508 0.508 0.449
Br 0.865 0.539 0.556
Br 0.415 0.072 0.111
Br 0.266 0.945 0.897
O 0.173 0.227 0.999
O 0.176 0.673 0.998
O 0.640 0.202 0.007
Zn has 4 Br/O at 1.92–2.58 Å; Fe has 5 or 6 Br/O at 1.96–2.83 Å; Co has 6 Br at 2.58–2.60 Å.
Volume 23.69 Å³/atom. Energy +0.1 meV/atom.

S19, with 42 atoms in the cell that was calculated:
P1; a 6.453, b 6.455, c 27.656, α 88.8, β 86.7, γ 60.0
Zn 0.154 0.214 0.031
Zn 0.401 0.314 0.938
Zn 0.645 0.256 0.046
Zn 0.025 0.067 0.950
Zn 0.184 0.692 0.038
Fe 0.666 0.871 0.278
Fe 0.605 0.882 0.502
Fe 0.999 0.205 0.277
Fe 0.939 0.215 0.502
Fe 0.616 0.667 0.977
Co 0.216 0.221 0.725
Co 0.549 0.554 0.725
Co 0.332 0.539 0.278
Co 0.882 0.888 0.724
Co 0.272 0.549 0.501
Br 0.201 0.558 0.777
Br 0.347 0.866 0.225
Br 0.648 0.540 0.331
Br 0.897 0.551 0.673
Br 0.617 0.216 0.448
Br 0.258 0.221 0.555
Br 0.757 0.832 0.056
Br 0.784 0.905 0.923
Br 0.536 0.889 0.777
Br 0.677 0.205 0.225
Br 0.987 0.872 0.331
Br 0.867 0.223 0.777
Br 0.956 0.546 0.448
Br 0.588 0.551 0.555
Br 0.036 0.176 0.110
Br 0.490 0.584 0.896
Br 0.230 0.886 0.673
Br 0.016 0.537 0.224
Br 0.317 0.211 0.331
Br 0.562 0.219 0.673
Br 0.286 0.877 0.448
Br 0.927 0.881 0.555
Br 0.398 0.528 0.110
Br 0.147 0.249 0.887
O 0.830 0.336 0.997
O 0.274 0.890 0.997
O 0.334 0.364 0.006
Zn has 4 Br/O at 1.92–2.58 Å; Fe has 5 or 6 Br/O at 1.97–2.83 Å; Co has 6 Br at 2.58–2.59 Å.
Volume 23.72 Å³/atom. Energy +0.1 meV/atom.

S470, with 42 atoms in the cell that was calculated:
P1; a 6.453, b 6.470, c 28.319, α 85.0, β 87.7, γ 60.1
Zn 0.022 0.674 0.064
Zn 0.945 0.301 0.029
Zn 0.438 0.822 0.039
Zn 0.194 0.055 0.937
Zn 0.830 0.664 0.957
Fe 0.959 0.220 0.492
Fe 0.280 0.798 0.731
Fe 0.292 0.554 0.492
Fe 0.400 0.474 0.979
Fe 0.290 0.973 0.273
Co 0.624 0.306 0.273
Co 0.947 0.465 0.731
Co 0.957 0.640 0.274
Co 0.613 0.132 0.731
Co 0.626 0.887 0.492
Br 0.616 0.780 0.782
Br 0.952 0.993 0.222
Br 0.955 0.289 0.325
Br 0.943 0.818 0.680
Br 0.625 0.238 0.440
Br 0.958 0.867 0.544
Br 0.632 0.041 0.063
Br 0.922 0.414 0.892
Br 0.944 0.114 0.783
Br 0.290 0.328 0.222
Br 0.292 0.617 0.325
Br 0.278 0.155 0.680
Br 0.955 0.577 0.440
Br 0.297 0.197 0.544
Br 0.960 0.365 0.110
Br 0.270 0.714 0.898
Br 0.282 0.441 0.782
Br 0.625 0.658 0.222
Br 0.628 0.953 0.325
Br 0.615 0.482 0.680
Br 0.294 0.907 0.440
Br 0.627 0.536 0.544
Br 0.311 0.686 0.111
Br 0.582 0.082 0.929
O 0.153 0.013 0.003
O 0.638 0.552 0.000
O 0.091 0.533 0.003
Zn has 4 Br/O at 1.88–2.59 Å; Fe has 4 or 6 Br/O at 1.94–2.70 Å; Co has 6 Br at 2.58–2.60 Å.
Volume 24.32 Å³/atom. Energy +4.7 meV/atom.
By those neighbours, the Zn polyhedra share corners and edges with one another and form sheets; the Fe polyhedra share edges with one another and form isolated groups and sheets; the Co polyhedra share edges with one another and form isolated groups and sheets. All the bonds between cations and anions together form sheets.

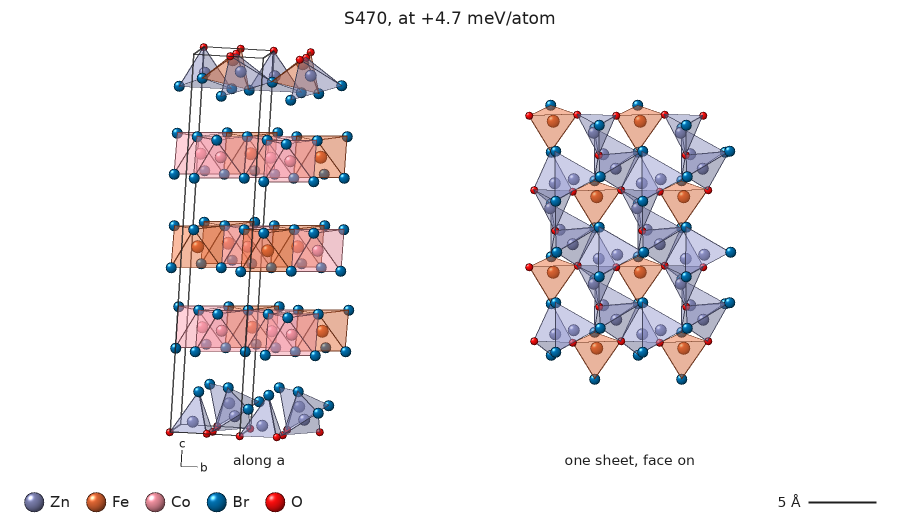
S470, at +4.7 meV/atom, seen along a (left) and as one sheet, face on (right), with its conventional cell outlined. Polyhedra are drawn round Zn, Fe and Co.

S526, with 42 atoms in the cell that was calculated:
P1; a 6.438, b 6.482, c 27.816, α 96.3, β 90.0, γ 119.8
Zn 0.681 0.074 0.056
Zn 0.376 0.365 0.735
Zn 0.441 0.792 0.943
Zn 0.887 0.681 0.082
Zn 0.637 0.560 0.512
Fe 0.932 0.927 0.990
Fe 0.304 0.894 0.512
Fe 0.905 0.087 0.289
Fe 0.239 0.547 0.033
Fe 0.043 0.700 0.735
Co 0.238 0.754 0.289
Co 0.709 0.033 0.735
Co 0.841 0.396 0.970
Co 0.970 0.227 0.512
Co 0.572 0.421 0.290
Br 0.985 0.928 0.565
Br 0.922 0.785 0.342
Br 0.952 0.524 0.459
Br 0.888 0.391 0.237
Br 0.203 0.655 0.121
Br 0.780 0.813 0.903
Br 0.059 0.068 0.788
Br 0.691 0.668 0.682
Br 0.656 0.261 0.565
Br 0.585 0.120 0.342
Br 0.623 0.862 0.459
Br 0.552 0.717 0.237
Br 0.861 0.006 0.124
Br 0.419 0.160 0.942
Br 0.723 0.396 0.788
Br 0.362 0.000 0.682
Br 0.318 0.590 0.565
Br 0.257 0.456 0.342
Br 0.285 0.195 0.459
Br 0.226 0.055 0.237
Br 0.498 0.309 0.082
Br 0.088 0.467 0.901
Br 0.396 0.736 0.788
Br 0.025 0.331 0.683
O 0.983 0.690 0.015
O 0.531 0.782 0.010
O 0.953 0.236 0.012
Zn has 4 or 6 Br/O at 1.95–2.63 Å; Fe has 3 or 6 Br/O at 1.91–2.63 Å (uncounted ones from 2.33); Co has 4 or 6 Br/O at 1.94–2.60 Å.
Volume 23.80 Å³/atom. Energy +5.7 meV/atom.
By those neighbours, the Zn polyhedra share corners with one another and form isolated groups and chains; the Fe polyhedra share corners with one another and form isolated groups; the Co polyhedra share edges with one another and form isolated groups and sheets. All the bonds between cations and anions together form sheets.

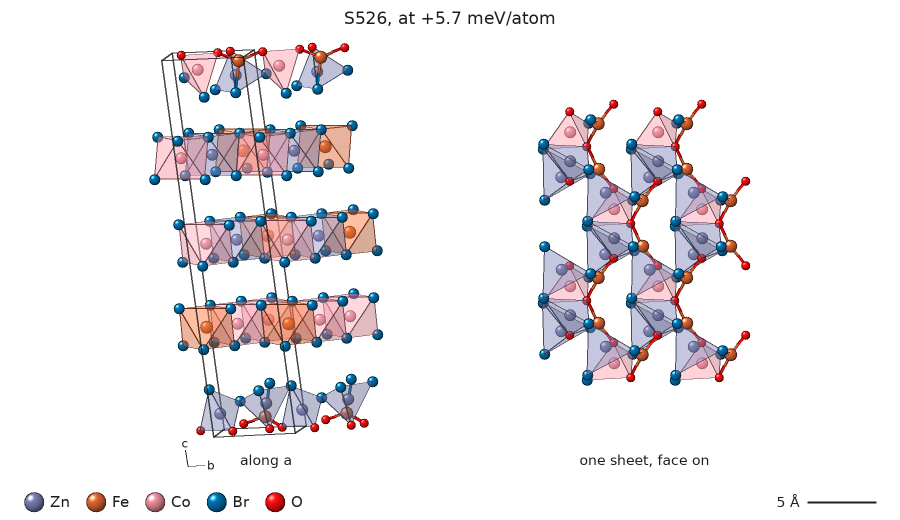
S526, at +5.7 meV/atom, seen along a (left) and as one sheet, face on (right), with its conventional cell outlined. Polyhedra are drawn round Zn, Fe and Co where four to nine neighbours enclose it.

S651, with 42 atoms in the cell that was calculated:
P1; a 10.404, b 11.073, c 11.073, α 118.6, β 93.3, γ 108.2
Zn 0.002 0.533 0.453
Zn 0.309 0.840 0.016
Zn 0.003 0.866 0.786
Zn 0.309 0.174 0.350
Zn 0.002 0.199 0.120
Fe 0.546 0.745 0.269
Fe 0.739 0.907 0.569
Fe 0.546 0.079 0.603
Fe 0.739 0.241 0.904
Fe 0.739 0.573 0.235
Co 0.864 0.907 0.319
Co 0.305 0.505 0.682
Co 0.864 0.240 0.653
Co 0.863 0.573 0.986
Co 0.546 0.412 0.936
Br 0.413 0.440 0.487
Br 0.759 0.116 0.040
Br 0.413 0.772 0.818
Br 0.461 0.795 0.496
Br 0.325 0.723 0.144
Br 0.997 0.735 0.247
Br 0.128 0.463 0.273
Br 0.700 0.730 0.052
Br 0.049 0.089 0.261
Br 0.759 0.450 0.373
Br 0.702 0.066 0.386
Br 0.462 0.132 0.830
Br 0.324 0.056 0.477
Br 0.997 0.068 0.581
Br 0.129 0.797 0.606
Br 0.049 0.422 0.594
Br 0.412 0.107 0.152
Br 0.760 0.783 0.706
Br 0.699 0.398 0.720
Br 0.462 0.461 0.159
Br 0.327 0.390 0.811
Br 0.997 0.401 0.914
Br 0.128 0.130 0.939
Br 0.049 0.755 0.927
O 0.727 0.105 0.697
O 0.727 0.438 0.031
O 0.727 0.771 0.363
Zn has 4 Br at 2.35–2.53 Å; Fe has 5 or 6 Br/O at 1.96–2.94 Å; Co has 4 or 6 Br/O at 1.97–2.93 Å.
Volume 24.54 Å³/atom. Energy +8.5 meV/atom.
By those neighbours, the Zn polyhedra share corners with one another and form chains; the Fe polyhedra share corners and edges with one another and form chains; the Co polyhedra share corners, edges and faces with one another and form sheets. All the bonds between cations and anions together form a three-dimensional network.

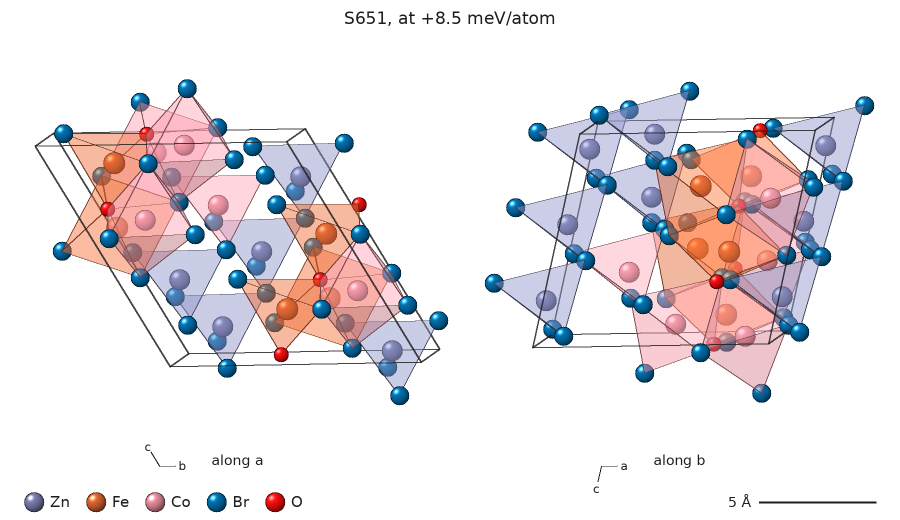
S651, at +8.5 meV/atom, seen along a (left) and along b (right), with its conventional cell outlined. Polyhedra are drawn round Zn, Fe and Co.

The lowest state's formation energy from the elements is -0.944 eV per atom. It lies at +41.0 meV/atom against the lowest mixture of the competing phases that were tried. At 0 K in this potential, Zn5Fe5Co5Br24O3 is unstable against decomposition into CoBr2, Fe3O4, FeBr2, Co and ZnBr2. In this potential, at 100, 200, 300, 450, 600 and 750 K Zn5Fe5Co5Br24O3 is unstable, and would split into Co, CoBr2, Fe3O4, FeBr2 and ZnBr2; at 900 K it is unstable, and would split into Co, CoBr2, Fe3O4, FeBr2 and ZnBr2 gas.
